# Isotope shifts of the vibrations: YMnCNO3, polymorph S17

The nominal charges in YMnCNO3 are Y +3, Mn +2, C +4, N -3 and O -2.

The modes are from r²SCAN+rVV10 with a Hubbard U of 3.85 eV on Mn, in our DFT code. The log of the vibrations tells of the spins and the U.

Changing an isotope changes the masses and leaves the force constants alone, so the shifts show which atoms each line belongs to. The dynamical matrix was built again from the force constants that were calculated for the vibrations at Γ, with each of the elements below in turn given another mass, and modes were paired by the overlap of their eigenvectors. A star marks a pair whose squared overlap is under 0.7, where the new mass mixes neighbouring modes and the shift means little. The masses are physical constants.

| Element | Usual mass (amu) | Substituted mass (amu) |
| --- | --- | --- |
| C | 12.011 | 13.003 |
| N | 14.007 | 15.000 |
| O | 15.999 | 17.999 |

| cm⁻¹ | Symmetry | C's share (%), and shift with ¹³C (cm⁻¹) | N's share (%), and shift with ¹⁵N (cm⁻¹) | O's share (%), and shift with ¹⁸O (cm⁻¹) |
| --- | --- | --- | --- | --- |
| 43.1 | A | 1, -0.03 | 4, -0.06 | 23, -0.61 |
| 46.0 | A | 1, -0.03 | 5, -0.08 | 13, -0.36 |
| 61.2 | A | 4, -0.09 | 11, -0.24 | 9, -0.34 |
| 73.3 | A | 8, -0.23 | 15, -0.41 | 19, -0.91 |
| 76.3 | A | 3, -0.09 | 6, -0.15 | 24, -1.07 |
| 92.8 | A | 7, -0.28 | 3, -0.09 | 36, -2.04 |
| 102.7 | A | 6, -0.26 | 10, -0.39 | 19, -1.19 |
| 103.0 | A | 4, -0.17 | 3, -0.09 | 30, -2.03 |
| 109.6 | A | 5, -0.22 | 12, -0.47 | 29, -1.96 |
| 116.7 | A | 7, -0.35 | 15, -0.68 | 38, -2.67 |
| 118.3 | A | 4, -0.20 | 9, -0.32 | 15, -1.17 |
| 120.4 | A | 8, -0.39 | 13, -0.54 | 23, -1.54 |
| 133.3 | A | 4, -0.24 | 15, -0.76 | 19, -1.55 |
| 135.5 | A | 6, -0.34 | 11, -0.48 | 30, -2.40 |
| 143.6 | A | 2, -0.15 | 3, -0.17 | 14, -1.29 |
| 147.9 | A | 4, -0.26 | 11, -0.62 | 22, -2.13 |
| 154.0 | A | 7, -0.44 | 21, -1.01 | 28, -2.30 |
| 160.9 | A | 3, -0.20 | 8, -0.42 | 19, -1.80 |
| 166.9 | A | 5, -0.34 | 8, -0.51 | 23, -2.27 |
| 172.8 | A | 8, -0.57 | 24, -1.39 | 13, -1.39 |
| 186.4 | A | 5, -0.42 | 7, -0.44 | 24, -2.42 |
| 188.8 | A | 11, -0.82 | 9, -0.62 | 51, -5.98 |
| 196.1 | A | 7, -0.58 | 11, -0.73 | 57, -6.49 |
| 200.6 | A | 6, -0.47 | 12, -1.04 | 37, -4.36 |
| 206.9 | A | 13, -1.08 | 42, -2.72 | 16, -1.93 |
| 221.4 | A | 7, -0.66 | 16, -1.27 | 19, -2.92 |
| 228.4 | A | 5, -0.52 | 6, -0.49 | 27, -4.33 |
| 237.0 | A | 7, -0.66 | 13, -1.18 | 29, -3.65 |
| 245.1 | A | 1, -0.13 | 3, -0.33 | 80, -11.47 |
| 249.2 | A | 3, -0.33 | 4, -0.45 | 79, -11.61 |
| 250.1 | A | 5, -0.56 | 6, -0.57 | 68, -9.93 |
| 254.6 | A | 5, -0.48 | 4, -0.36 | 51, -8.70 |
| 260.5 | A | 10, -1.03 | 18, -1.68 | 47, -6.40 |
| 263.4 | A | 10, -1.08 | 35, -3.17 | 28, -4.15 |
| 277.0 | A | 6, -0.76* | 13, -0.90 | 68, -12.01 |
| 277.4 | A | 8, -0.87* | 34, -3.84 | 34, -5.64* |
| 283.9 | A | 6, -0.67 | 13, -1.10 | 42, -5.58* |
| 292.2 | A | 8, -0.96 | 29, -2.61 | 33, -5.02 |
| 299.0 | A | 9, -1.11 | 35, -3.59 | 22, -4.37 |
| 305.9 | A | 2, -0.25 | 7, -0.59 | 42, -6.96 |
| 312.6 | A | 7, -0.92 | 17, -1.91 | 61, -10.91 |
| 326.6 | A | 1, -0.18 | 5, -0.60 | 63, -11.38 |
| 338.4 | A | 7, -1.04 | 25, -4.95* | 54, -12.63 |
| 341.1 | A | 12, -1.53 | 42, -2.65* | 27, -2.33 |
| 348.8 | A | 2, -0.24 | 7, -0.87 | 71, -14.03 |
| 364.9 | A | 12, -1.77 | 22, -2.61 | 31, -5.75 |
| 386.7 | A | 2, -0.32 | 5, -0.71 | 85, -18.85 |
| 406.4 | A | 6, -1.04 | 20, -3.51 | 62, -17.26 |
| 414.7 | A | 2, -0.36 | 4, -0.59 | 90, -21.12 |
| 419.9 | A | 8, -1.34 | 30, -3.76 | 50, -10.16* |
| 426.3 | A | 1, -0.23 | 4, -0.40 | 85, -22.45 |
| 432.4 | A | 9, -1.82 | 24, -3.89 | 56, -14.81* |
| 447.6 | A | 12, -2.01 | 24, -3.05 | 52, -10.39 |
| 473.4 | A | 2, -0.30 | 4, -0.55 | 88, -22.36 |
| 493.1 | A | 1, -0.11 | 1, -0.17 | 94, -26.41 |
| 503.8 | A | 2, -0.43 | 3, -0.53 | 87, -24.40 |
| 518.1 | A | 1, -0.13 | 1, -0.10 | 94, -27.75 |
| 525.7 | A | 2, -0.46 | 1, -0.14 | 91, -27.13 |
| 593.5 | A | 0, -0.09 | 0, -0.03 | 93, -31.64 |
| 595.8 | A | 1, -0.25 | 0, -0.07 | 85, -28.76 |
| 604.1 | A | 0, -0.10 | 0, -0.05 | 92, -31.78 |
| 646.9 | A | 65, -16.28 | 34, -7.34 | 0, -0.09 |
| 658.5 | A | 54, -13.73 | 41, -9.05 | 4, 0.35 |
| 669.4 | A | 19, -2.04 | 8, 0.02 | 73, -35.97 |
| 670.7 | A | 50, -15.48 | 33, -9.05 | 16, -0.27 |
| 680.6 | A | 60, -15.74 | 38, -8.67 | 1, -1.80 |
| 688.5 | A | 8, -2.17 | 0, -0.03 | 92, -36.57 |
| 722.2 | A | 7, -2.17 | 1, -0.13 | 92, -36.51 |
| 741.9 | A | 6, -1.99 | 0, -0.03 | 93, -39.80 |
| 834.3 | A | 79, -25.58 | 0, -0.02 | 21, -9.62 |
| 837.9 | A | 78, -25.26 | 0, -0.03 | 22, -10.23 |
| 1065.3 | A | 3, -1.28 | 0, 0.00 | 97, -59.47 |
| 1076.7 | A | 2, -0.85 | 0, 0.00 | 98, -60.59 |
| 1332.2 | A | 1, 0.15 | 99, -44.61 | 0, -0.17 |
| 1333.2 | A | 0, 0.03 | 100, -44.81 | 0, -0.04 |
| 1365.8 | A | 71, -37.71 | 0, -0.06 | 29, -21.72 |
| 1393.9 | A | 71, -38.05 | 0, -0.07 | 29, -22.08 |
| 1505.7 | A | 73, -42.27 | 0, -0.06 | 27, -22.71 |
| 1541.2 | A | 72, -42.96 | 0, -0.09 | 27, -23.54 |
| 2124.5 | A | 71, -58.34 | 29, -20.30 | 0, -0.20 |
| 2187.6 | A | 70, -59.11 | 30, -21.60 | 0, -0.44 |

For a small change of mass, or a mode that the element dominates, and unless the mode mixes with a near one of its own symmetry, a shift is close to ω[√(1 − s(1 − m/m′)) − 1], where m and m′ are the two masses and s is the element's share of the kinetic energy. That is exact for a diatomic molecule, and for any mode to first order in the change of mass. For the mode at 1077 cm⁻¹ (A) with ¹⁸O that is 1076.7 × [√(1 − 0.981 × 0.1111) − 1] = -60.39 cm⁻¹, against -60.59 from the whole matrix. The shifts are harmonic, and leave out the change of volume and the disorder of a mixture of isotopes.

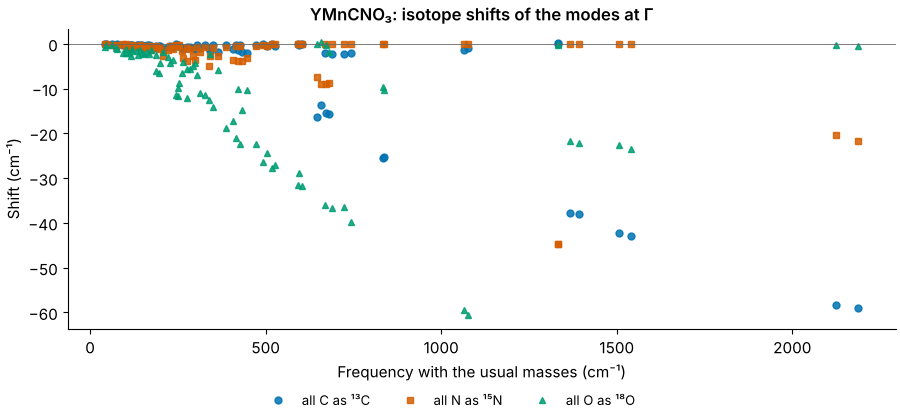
How far each real mode at Γ of polymorph S17 of YMnCNO3 moves when all atoms of one element are given another isotope's mass.
